# Optical properties: Na4Li4In5Cu5P6, polymorph S4

The nominal charges in Na4Li4In5Cu5P6 are Na +1, Li +1, In +1, Cu +1 and P -3.

It is one ordered structure, in space group P1.



### Set-up

The cell has 48 atoms, and these vectors in Å, which fix the axes x, y and z and all fractional coordinates: a₁ = (4.0465, 0.0019, -0.0017); a₂ = (-0.1476, 14.4212, -0.0078); a₃ = (-0.0183, -0.0386, 15.1033). The ground state is that of r²SCAN+rVV10 in VASP, at 600 eV on an 8×3×3 mesh, with 380 valence electrons.

```
       N       E                     dE             d eps       ncg     rms          rms(c)
DAV:   1    -0.512608662679E+03   -0.51261E+03   -0.15224E+01 31512   0.395E+01    0.148E+01
DAV:   2    -0.511913979739E+03    0.69468E+00   -0.14013E+01 29776   0.434E+01    0.988E+00
DAV:   3    -0.511435153530E+03    0.47883E+00   -0.34197E+00 31000   0.216E+01    0.371E+00
DAV:   4    -0.511445894475E+03   -0.10741E-01   -0.54640E-01 32728   0.806E+00    0.306E+00
DAV:   5    -0.511461382605E+03   -0.15488E-01   -0.22845E-01 32440   0.462E+00    0.186E+00
DAV:   6    -0.511466982905E+03   -0.56003E-02   -0.73271E-02 33152   0.319E+00    0.921E-01
DAV:   7    -0.511466923767E+03    0.59138E-04   -0.45689E-02 30128   0.302E+00    0.502E-01
DAV:   8    -0.511466970168E+03   -0.46402E-04   -0.13787E-02 31216   0.125E+00    0.418E-01
DAV:   9    -0.511467269250E+03   -0.29908E-03   -0.67097E-03 31024   0.600E-01    0.244E-01
DAV:  10    -0.511467123121E+03    0.14613E-03   -0.12271E-03 29472   0.358E-01    0.165E-01
DAV:  11    -0.511467032161E+03    0.90960E-04   -0.60621E-04 24376   0.275E-01    0.112E-01
DAV:  12    -0.511466963999E+03    0.68162E-04   -0.26900E-04 20720   0.193E-01    0.677E-02
DAV:  13    -0.511466983986E+03   -0.19987E-04   -0.10470E-04 20864   0.914E-02    0.540E-02
DAV:  14    -0.511466976567E+03    0.74190E-05   -0.16386E-05 13096   0.730E-02
   1 F= -.51146698E+03 E0= -.51145592E+03  d E =-.221036E-01
```

Its density was then held while many empty bands were found on other meshes. ε₂ is the sum of the squared dipoles of all the vertical transitions at each energy, broadened by Gaussians of 0.2 eV, and ε₁ follows from it by the Kramers–Kronig relation. This treats electrons and holes as independent, so it has no excitons, no local fields and no transitions that need a phonon. These are the optical run's main settings.

```
ENCUT = 600
NBANDS = 439
ISMEAR = 0
SIGMA = 0.2
METAGGA = R2SCAN
LUSE_VDW = True
BPARAM = 11.95
CPARAM = 0.0093
ICHARG = 11
LOPTICS = True
OMEGAMAX = 120
NEDOS = 12001
CSHIFT = 0.01
```

### Convergence

Bands cross the Fermi level, so there is no gap, and the free electrons screen light with a plasma energy ωp, which their velocities at the Fermi level set. The run has no spin. Magnetic order or a larger cell, which it doesn't allow, could open a gap. A run is complete up to its top band's lowest level, measured from the Fermi level, and VASP rounds the number of bands up to suit its processors.

On the 6×2×2 mesh VASP gives this tensor of ωp², in eV²:

```
 plasma frequency squared (from intraband transitions)
      25.628       0.008      -0.013
       0.008       0.052       0.002
      -0.013       0.002       0.004
```

On the 7×2×2 mesh VASP gives this tensor of ωp², in eV²:

```
 plasma frequency squared (from intraband transitions)
       7.307       0.003      -0.001
       0.003       0.045       0.002
      -0.001       0.002       0.002
```

On the 8×2×2 mesh VASP gives this tensor of ωp², in eV²:

```
 plasma frequency squared (from intraband transitions)
       7.438       0.004       0.002
       0.004       0.057      -0.000
       0.002      -0.000       0.001
```

| Mesh | Distinct points | Bands | Complete to (eV) | ωp² along x (eV²) | Along y | Along z |
| --- | --- | --- | --- | --- | --- | --- |
| 6×2×2 | 16 | 448 | 21.27 | 25.63 | 0.05 | 0.00 |
| 7×2×2 | 16 | 448 | 21.35 | 7.31 | 0.04 | 0.00 |
| 8×2×2 | 20 | 448 | 21.29 | 7.44 | 0.06 | 0.00 |

A metal's sums are rough, so the meshes are averaged. The free electrons add −ωp² / (ω (ω + iγ)) to the tensor, with an assumed damping γ of 0.1 eV. VASP's mean ωp² is 4.504 eV², whose root is 2.12 eV. That is rough, and its filling is smeared by 0.2 eV. The calculation of the carriers, which interpolates the bands to a far denser mesh, gave principal plasma energies of 0.237, 1.238 and 3.090 eV. Those are used from here on, along their own axes: 0.237 eV along (0.00, 0.00, 1.00), 1.238 eV along (0.01, 1.00, 0.00) and 3.090 eV along (1.00, -0.01, 0.00).

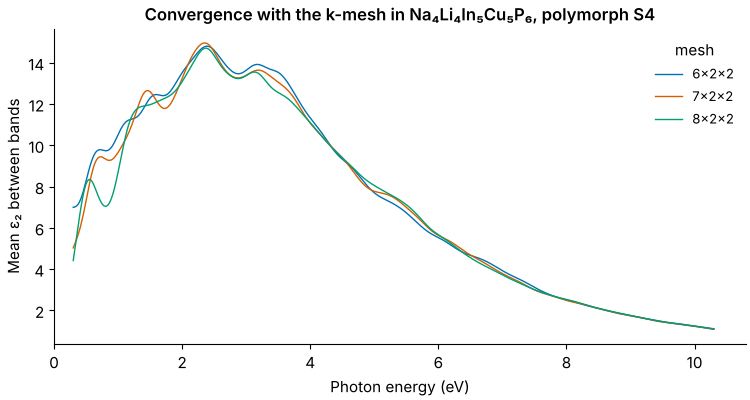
The mean ε₂ of transitions between bands on each k-mesh, as calculated, with no shift and no further smoothing.

### The spectrum

 These are rows of VASP's imaginary part, every 0.1 eV and then every 0.5, on the 8×2×2 mesh, which has only the transitions between bands.

```
  frequency dependent IMAGINARY DIELECTRIC FUNCTION (independent particle, no local field effects) density-density
     E(ev)      X         Y         Z
    0.100000    1.059512    2.083512    0.528499
    0.200000    2.813420    4.063063    0.913213
    0.300000    5.571345    6.440484    1.238033
    0.400000    8.462970    9.696686    1.615861
    0.500000    9.816243   12.660353    1.922139
    0.600000    9.088860   13.485408    2.080694
    0.700000    7.495765   12.491256    2.420524
    0.800000    6.465460   11.253229    3.412396
    0.900000    6.685804   10.499110    5.206871
    1.000000    8.171944   10.632636    7.300011
    1.100000   10.004944   11.854283    8.789738
    1.200000   10.963641   13.517710    9.438753
    1.300000   10.868149   14.616132    9.862540
    1.400000   10.395524   14.811355   10.512007
    1.500000   10.122028   14.568500   11.230321
    1.600000   10.096459   14.440672   11.756704
    1.700000   10.003768   14.556998   12.157151
    1.800000    9.725295   14.807329   12.654928
    1.900000    9.429265   15.266528   13.286139
    2.000000    9.182681   16.028192   14.047421
    2.100000    8.974685   16.828003   15.027167
    2.200000    8.934423   17.414258   16.110103
    2.300000    9.110285   17.749868   16.934347
    2.400000    9.269989   17.592472   17.202237
    2.500000    9.175277   16.901554   16.969569
    2.600000    8.909394   16.183040   16.532839
    2.700000    8.777374   15.673043   16.088077
    2.800000    9.022543   15.142481   15.711403
    2.900000    9.727748   14.529323   15.472830
    3.000000   10.827318   13.989845   15.332292
    3.100000   12.071887   13.503207   15.057423
    3.200000   13.059264   12.838114   14.510178
    3.300000   13.592730   11.942350   13.873913
    3.400000   13.846445   11.087315   13.420136
    3.500000   13.908183   10.531986   13.235576
    3.600000   13.663860   10.315424   13.151793
    3.700000   13.160267   10.323463   12.907852
    3.800000   12.579956   10.370304   12.457449
    3.900000   12.061724   10.320076   11.973063
    4.000000   11.636123   10.120814   11.550528
    4.100000   11.272788    9.806678   11.125786
    4.200000   10.972577    9.513673   10.607040
    4.300000   10.741430    9.332263    9.973456
    4.400000   10.587251    9.202901    9.305181
    4.500000   10.520666    8.982974    8.714259
    4.600000   10.468929    8.630100    8.244304
    4.700000   10.273168    8.287646    7.860382
    4.800000    9.883572    8.094518    7.549139
    4.900000    9.396495    8.013147    7.366898
    5.000000    8.924822    7.906460    7.328674
    5.100000    8.561497    7.709275    7.341727
    5.200000    8.318688    7.465188    7.315543
    5.300000    8.122153    7.238985    7.224647
    5.400000    7.914964    7.056791    7.056456
    5.500000    7.679078    6.888301    6.807395
    5.600000    7.396536    6.671848    6.501074
    5.700000    7.050736    6.377378    6.172915
    5.800000    6.670811    6.046404    5.863580
    5.900000    6.339801    5.747132    5.609313
    6.000000    6.082216    5.493928    5.432447
    6.100000    5.798932    5.269107    5.322580
    6.200000    5.414504    5.075050    5.225359
    6.300000    4.998522    4.901155    5.089002
    6.400000    4.669447    4.717307    4.904951
    6.500000    4.466244    4.516318    4.684428
    6.600000    4.333501    4.313107    4.458630
    6.700000    4.186167    4.127742    4.285274
    6.800000    3.990979    3.968150    4.173511
    6.900000    3.775088    3.818474    4.063246
    7.000000    3.570618    3.669651    3.921489
    7.100000    3.397305    3.524140    3.770690
    7.200000    3.265107    3.375469    3.622837
    7.300000    3.157811    3.225083    3.461710
    7.400000    3.053920    3.082776    3.286102
    7.500000    2.958049    2.945080    3.123510
    7.600000    2.876161    2.811162    2.988130
    7.700000    2.798031    2.697032    2.864926
    7.800000    2.719584    2.607675    2.746740
    7.900000    2.644304    2.534495    2.643384
    8.000000    2.568503    2.477045    2.552770
    8.100000    2.483228    2.428498    2.461305
    8.200000    2.385549    2.364926    2.358475
    8.300000    2.286657    2.276970    2.246659
    8.400000    2.198490    2.182649    2.147006
    8.500000    2.117514    2.096076    2.071920
    8.600000    2.041790    2.013227    2.010061
    8.700000    1.978126    1.931319    1.953292
    8.800000    1.917644    1.855624    1.904416
    8.900000    1.842340    1.788309    1.858615
    9.000000    1.755079    1.726661    1.804160
    9.100000    1.671257    1.670074    1.737805
    9.200000    1.596331    1.619610    1.664097
    9.300000    1.530591    1.571862    1.586726
    9.400000    1.474580    1.525442    1.511654
    9.500000    1.424967    1.486417    1.449699
    9.600000    1.378902    1.454580    1.406232
    9.700000    1.336287    1.417942    1.373106
    9.800000    1.297155    1.367421    1.336614
    9.900000    1.261880    1.308576    1.292499
   10.000000    1.228113    1.252338    1.245253
   10.100000    1.191651    1.201410    1.198288
   10.200000    1.152706    1.154689    1.154556
   10.300000    1.113685    1.112824    1.116571
   10.500000    1.031083    1.039502    1.045560
   11.000000    0.862847    0.924335    0.928679
   11.500000    0.737331    0.806218    0.793327
   12.000000    0.657193    0.681282    0.708375
   12.500000    0.556072    0.617462    0.625347
   13.000000    0.510197    0.561759    0.559814
   13.500000    0.464737    0.514977    0.489792
   14.000000    0.426149    0.458363    0.453571
   14.500000    0.383859    0.427759    0.419523
   15.000000    0.353075    0.390591    0.392139
   15.500000    0.346420    0.379001    0.381648
   16.000000    0.352835    0.368565    0.364800
   16.500000    0.355316    0.361841    0.350451
   17.000000    0.359217    0.364698    0.371013
   17.500000    0.344168    0.352943    0.347634
   18.000000    0.324214    0.328446    0.337218
   18.500000    0.304388    0.311989    0.327314
   19.000000    0.282310    0.291713    0.301525
   19.500000    0.276077    0.288921    0.295097
   20.000000    0.259844    0.267699    0.283943
   20.500000    0.239089    0.252963    0.259247
   21.000000    0.236300    0.249070    0.244678
```

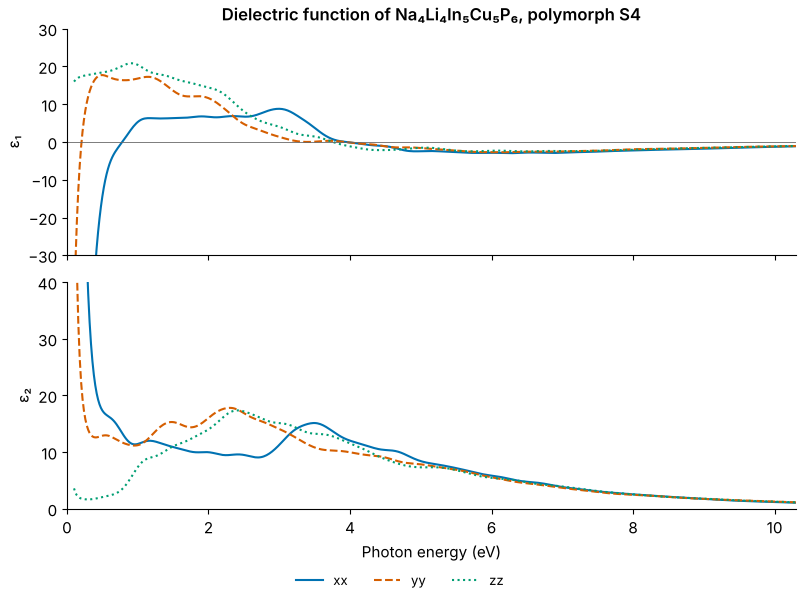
The real (top) and imaginary (bottom) diagonal parts of the dielectric tensor from independent transitions in r²SCAN+rVV10, with the free electrons' term. It is drawn from 0.1 eV, with the scales cut.

The table gives the tensor that results, in the axes above, each value as a mean over 0.02 eV. The complex index is n + ik = √ε, the absorption coefficient is α = 4πk/λ, and the reflectance face on is |(√ε − 1)/(√ε + 1)|². In the table n, k and α are those of the mean of the tensor's diagonal, and R is the mean over its three principal polarisations.

| Energy (eV) | ε₁ xx | ε₁ yy | ε₁ zz | ε₂ xx | ε₂ yy | ε₂ zz | n | k | α (1/µm) | R (%) |
| --- | --- | --- | --- | --- | --- | --- | --- | --- | --- | --- |
| 0.2 | -166.13 | -1.30 | 17.34 | 100.36 | 22.37 | 1.81 | 2.737 | 7.584 | 15.37 | 62.3 |
| 0.3 | -71.63 | 12.03 | 17.76 | 37.99 | 13.93 | 1.65 | 2.087 | 4.278 | 13.01 | 56.9 |
| 0.4 | -32.82 | 16.66 | 18.09 | 21.80 | 12.59 | 1.78 | 2.521 | 2.391 | 9.69 | 55.1 |
| 0.5 | -14.46 | 17.71 | 18.38 | 17.34 | 12.88 | 2.05 | 3.175 | 1.694 | 8.59 | 51.2 |
| 0.6 | -5.91 | 17.13 | 18.76 | 16.19 | 12.83 | 2.33 | 3.497 | 1.494 | 9.09 | 47.2 |
| 0.7 | -2.10 | 16.54 | 19.42 | 14.91 | 12.19 | 2.76 | 3.629 | 1.371 | 9.73 | 44.9 |
| 0.8 | 0.47 | 16.35 | 20.29 | 12.97 | 11.59 | 3.71 | 3.736 | 1.261 | 10.23 | 43.1 |
| 0.9 | 3.13 | 16.44 | 20.83 | 11.58 | 11.21 | 5.41 | 3.865 | 1.216 | 11.09 | 41.5 |
| 1.0 | 5.28 | 16.79 | 20.42 | 11.43 | 11.21 | 7.34 | 3.968 | 1.259 | 12.76 | 41.2 |
| 1.1 | 6.22 | 17.19 | 19.28 | 11.87 | 11.83 | 8.61 | 4.004 | 1.345 | 14.99 | 41.5 |
| 1.2 | 6.29 | 17.13 | 18.34 | 11.98 | 13.01 | 9.09 | 3.993 | 1.422 | 17.30 | 41.7 |
| 1.3 | 6.22 | 16.35 | 17.93 | 11.67 | 14.26 | 9.53 | 3.965 | 1.490 | 19.64 | 41.8 |
| 1.4 | 6.25 | 15.03 | 17.55 | 11.26 | 15.09 | 10.28 | 3.920 | 1.557 | 22.10 | 41.7 |
| 1.5 | 6.31 | 13.58 | 16.92 | 10.89 | 15.29 | 11.01 | 3.854 | 1.608 | 24.45 | 41.4 |
| 1.6 | 6.36 | 12.48 | 16.29 | 10.56 | 14.91 | 11.52 | 3.789 | 1.627 | 26.38 | 41.0 |
| 1.7 | 6.44 | 12.06 | 15.85 | 10.22 | 14.45 | 12.01 | 3.755 | 1.628 | 28.05 | 40.7 |
| 1.8 | 6.64 | 12.10 | 15.41 | 9.98 | 14.45 | 12.65 | 3.754 | 1.646 | 30.04 | 40.7 |
| 1.9 | 6.77 | 12.07 | 14.89 | 9.97 | 15.05 | 13.31 | 3.759 | 1.699 | 32.73 | 41.0 |
| 2.0 | 6.66 | 11.61 | 14.41 | 9.97 | 16.02 | 14.00 | 3.749 | 1.778 | 36.04 | 41.4 |
| 2.1 | 6.52 | 10.59 | 13.87 | 9.75 | 16.96 | 14.95 | 3.717 | 1.868 | 39.75 | 41.8 |
| 2.2 | 6.64 | 9.19 | 12.92 | 9.49 | 17.58 | 16.08 | 3.665 | 1.962 | 43.76 | 42.2 |
| 2.3 | 6.82 | 7.61 | 11.44 | 9.48 | 17.80 | 16.99 | 3.586 | 2.058 | 47.97 | 42.6 |
| 2.4 | 6.82 | 6.03 | 9.71 | 9.58 | 17.55 | 17.35 | 3.474 | 2.134 | 51.91 | 42.9 |
| 2.5 | 6.70 | 4.76 | 8.12 | 9.50 | 16.88 | 17.18 | 3.350 | 2.167 | 54.91 | 42.8 |
| 2.6 | 6.80 | 3.94 | 6.85 | 9.21 | 16.17 | 16.75 | 3.247 | 2.163 | 57.00 | 42.4 |
| 2.7 | 7.29 | 3.28 | 5.85 | 9.05 | 15.66 | 16.23 | 3.176 | 2.148 | 58.79 | 42.2 |
| 2.8 | 7.99 | 2.58 | 5.10 | 9.33 | 15.19 | 15.69 | 3.131 | 2.140 | 60.73 | 42.3 |
| 2.9 | 8.57 | 1.92 | 4.58 | 10.11 | 14.65 | 15.28 | 3.105 | 2.149 | 63.17 | 42.7 |
| 3.0 | 8.78 | 1.35 | 4.04 | 11.27 | 14.08 | 15.11 | 3.083 | 2.187 | 66.50 | 43.3 |
| 3.1 | 8.46 | 0.82 | 3.29 | 12.59 | 13.48 | 14.94 | 3.040 | 2.248 | 70.64 | 44.0 |
| 3.2 | 7.58 | 0.37 | 2.50 | 13.75 | 12.79 | 14.52 | 2.967 | 2.307 | 74.81 | 44.5 |
| 3.3 | 6.40 | 0.09 | 1.95 | 14.50 | 12.06 | 13.92 | 2.881 | 2.342 | 78.34 | 44.6 |
| 3.4 | 5.14 | 0.00 | 1.68 | 14.95 | 11.37 | 13.44 | 2.804 | 2.364 | 81.46 | 44.6 |
| 3.5 | 3.74 | 0.07 | 1.44 | 15.13 | 10.81 | 13.24 | 2.732 | 2.390 | 84.79 | 44.6 |
| 3.6 | 2.32 | 0.22 | 1.01 | 14.84 | 10.46 | 13.16 | 2.651 | 2.418 | 88.22 | 44.7 |
| 3.7 | 1.18 | 0.31 | 0.38 | 14.14 | 10.31 | 12.98 | 2.561 | 2.436 | 91.35 | 44.9 |
| 3.8 | 0.47 | 0.24 | -0.26 | 13.29 | 10.26 | 12.58 | 2.469 | 2.439 | 93.93 | 45.0 |
| 3.9 | 0.10 | 0.04 | -0.77 | 12.54 | 10.15 | 12.06 | 2.385 | 2.429 | 96.00 | 45.0 |
| 4.0 | -0.12 | -0.18 | -1.17 | 12.02 | 9.96 | 11.55 | 2.313 | 2.416 | 97.95 | 44.9 |
| 4.1 | -0.36 | -0.35 | -1.53 | 11.63 | 9.73 | 11.04 | 2.245 | 2.405 | 99.95 | 44.9 |
| 4.2 | -0.62 | -0.48 | -1.86 | 11.25 | 9.54 | 10.48 | 2.177 | 2.393 | 101.88 | 45.0 |
| 4.3 | -0.84 | -0.63 | -2.08 | 10.86 | 9.40 | 9.85 | 2.113 | 2.376 | 103.56 | 44.9 |
| 4.4 | -0.97 | -0.87 | -2.16 | 10.53 | 9.28 | 9.26 | 2.055 | 2.357 | 105.12 | 44.9 |
| 4.5 | -1.11 | -1.17 | -2.15 | 10.37 | 9.04 | 8.74 | 2.003 | 2.343 | 106.84 | 44.9 |
| 4.6 | -1.44 | -1.39 | -2.10 | 10.27 | 8.68 | 8.28 | 1.947 | 2.331 | 108.66 | 44.9 |
| 4.7 | -1.93 | -1.45 | -1.98 | 9.99 | 8.31 | 7.88 | 1.887 | 2.313 | 110.17 | 44.8 |
| 4.8 | -2.32 | -1.44 | -1.83 | 9.46 | 8.08 | 7.58 | 1.832 | 2.285 | 111.15 | 44.6 |
| 4.9 | -2.47 | -1.48 | -1.66 | 8.87 | 7.96 | 7.38 | 1.791 | 2.253 | 111.90 | 44.2 |
| 5.0 | -2.45 | -1.60 | -1.54 | 8.40 | 7.83 | 7.30 | 1.761 | 2.228 | 112.92 | 44.0 |
| 5.1 | -2.40 | -1.76 | -1.52 | 8.09 | 7.66 | 7.31 | 1.736 | 2.215 | 114.50 | 43.9 |
| 5.2 | -2.42 | -1.90 | -1.63 | 7.88 | 7.46 | 7.31 | 1.707 | 2.213 | 116.62 | 44.1 |
| 5.3 | -2.51 | -2.02 | -1.84 | 7.67 | 7.26 | 7.25 | 1.669 | 2.215 | 118.99 | 44.5 |
| 5.4 | -2.62 | -2.14 | -2.08 | 7.43 | 7.07 | 7.08 | 1.623 | 2.216 | 121.30 | 44.9 |
| 5.5 | -2.72 | -2.28 | -2.29 | 7.17 | 6.88 | 6.81 | 1.571 | 2.213 | 123.36 | 45.4 |
| 5.6 | -2.82 | -2.43 | -2.42 | 6.89 | 6.66 | 6.49 | 1.516 | 2.203 | 125.07 | 45.8 |
| 5.7 | -2.88 | -2.57 | -2.48 | 6.59 | 6.39 | 6.16 | 1.460 | 2.186 | 126.27 | 46.1 |
| 5.8 | -2.90 | -2.66 | -2.47 | 6.29 | 6.09 | 5.85 | 1.408 | 2.158 | 126.87 | 46.1 |
| 5.9 | -2.88 | -2.69 | -2.39 | 6.04 | 5.80 | 5.61 | 1.367 | 2.127 | 127.16 | 46.0 |
| 6.0 | -2.86 | -2.71 | -2.31 | 5.84 | 5.55 | 5.45 | 1.336 | 2.101 | 127.77 | 45.8 |
| 6.1 | -2.90 | -2.73 | -2.29 | 5.66 | 5.31 | 5.34 | 1.305 | 2.084 | 128.84 | 45.9 |
| 6.2 | -2.96 | -2.72 | -2.33 | 5.42 | 5.06 | 5.24 | 1.267 | 2.068 | 129.94 | 46.2 |
| 6.3 | -2.96 | -2.67 | -2.41 | 5.15 | 4.83 | 5.09 | 1.227 | 2.046 | 130.65 | 46.3 |
| 6.4 | -2.89 | -2.62 | -2.48 | 4.91 | 4.64 | 4.90 | 1.192 | 2.020 | 131.05 | 46.3 |
| 6.5 | -2.81 | -2.58 | -2.50 | 4.76 | 4.48 | 4.67 | 1.162 | 1.996 | 131.48 | 46.3 |
| 6.6 | -2.81 | -2.56 | -2.47 | 4.65 | 4.34 | 4.46 | 1.135 | 1.975 | 132.14 | 46.3 |
| 6.7 | -2.86 | -2.56 | -2.41 | 4.50 | 4.19 | 4.29 | 1.105 | 1.958 | 132.97 | 46.5 |
| 6.8 | -2.91 | -2.56 | -2.38 | 4.29 | 4.02 | 4.18 | 1.073 | 1.941 | 133.77 | 46.8 |
| 6.9 | -2.90 | -2.54 | -2.39 | 4.05 | 3.85 | 4.07 | 1.039 | 1.921 | 134.33 | 47.0 |
| 7.0 | -2.84 | -2.51 | -2.41 | 3.83 | 3.68 | 3.93 | 1.005 | 1.897 | 134.58 | 47.2 |
| 7.1 | -2.76 | -2.47 | -2.42 | 3.66 | 3.52 | 3.77 | 0.976 | 1.871 | 134.67 | 47.3 |
| 7.2 | -2.70 | -2.42 | -2.42 | 3.52 | 3.38 | 3.62 | 0.948 | 1.848 | 134.86 | 47.4 |
| 7.3 | -2.67 | -2.39 | -2.41 | 3.38 | 3.24 | 3.45 | 0.919 | 1.826 | 135.11 | 47.6 |
| 7.4 | -2.62 | -2.35 | -2.39 | 3.21 | 3.10 | 3.28 | 0.888 | 1.801 | 135.08 | 47.8 |
| 7.5 | -2.55 | -2.31 | -2.34 | 3.06 | 2.95 | 3.12 | 0.859 | 1.771 | 134.62 | 47.9 |
| 7.6 | -2.47 | -2.24 | -2.27 | 2.94 | 2.81 | 2.98 | 0.836 | 1.739 | 133.98 | 47.7 |
| 7.7 | -2.41 | -2.15 | -2.21 | 2.83 | 2.69 | 2.86 | 0.817 | 1.710 | 133.44 | 47.5 |
| 7.8 | -2.35 | -2.06 | -2.17 | 2.72 | 2.60 | 2.75 | 0.800 | 1.683 | 133.03 | 47.3 |
| 7.9 | -2.28 | -1.99 | -2.12 | 2.62 | 2.52 | 2.64 | 0.784 | 1.657 | 132.64 | 47.1 |
| 8.0 | -2.22 | -1.93 | -2.07 | 2.54 | 2.46 | 2.54 | 0.769 | 1.632 | 132.34 | 46.9 |
| 8.1 | -2.17 | -1.89 | -2.01 | 2.46 | 2.40 | 2.44 | 0.755 | 1.611 | 132.25 | 46.7 |
| 8.2 | -2.13 | -1.86 | -1.97 | 2.37 | 2.34 | 2.35 | 0.739 | 1.592 | 132.29 | 46.8 |
| 8.3 | -2.09 | -1.84 | -1.92 | 2.28 | 2.26 | 2.25 | 0.721 | 1.571 | 132.16 | 46.9 |
| 8.4 | -2.04 | -1.81 | -1.86 | 2.19 | 2.18 | 2.16 | 0.703 | 1.548 | 131.82 | 46.9 |
| 8.5 | -2.00 | -1.78 | -1.80 | 2.12 | 2.10 | 2.08 | 0.688 | 1.526 | 131.47 | 46.8 |
| 8.6 | -1.95 | -1.74 | -1.74 | 2.04 | 2.01 | 2.02 | 0.672 | 1.504 | 131.11 | 46.8 |
| 8.7 | -1.91 | -1.69 | -1.69 | 1.96 | 1.92 | 1.95 | 0.656 | 1.481 | 130.59 | 46.8 |
| 8.8 | -1.86 | -1.63 | -1.64 | 1.88 | 1.85 | 1.89 | 0.643 | 1.458 | 130.02 | 46.7 |
| 8.9 | -1.82 | -1.58 | -1.60 | 1.81 | 1.79 | 1.84 | 0.632 | 1.437 | 129.59 | 46.5 |
| 9.0 | -1.78 | -1.54 | -1.56 | 1.74 | 1.73 | 1.79 | 0.619 | 1.417 | 129.26 | 46.5 |
| 9.1 | -1.73 | -1.49 | -1.54 | 1.66 | 1.67 | 1.74 | 0.605 | 1.397 | 128.87 | 46.5 |
| 9.2 | -1.69 | -1.43 | -1.52 | 1.59 | 1.62 | 1.67 | 0.591 | 1.376 | 128.33 | 46.6 |
| 9.3 | -1.63 | -1.39 | -1.48 | 1.52 | 1.58 | 1.59 | 0.577 | 1.354 | 127.65 | 46.6 |
| 9.4 | -1.57 | -1.35 | -1.44 | 1.45 | 1.53 | 1.52 | 0.564 | 1.331 | 126.77 | 46.5 |
| 9.5 | -1.52 | -1.31 | -1.38 | 1.40 | 1.49 | 1.46 | 0.555 | 1.307 | 125.81 | 46.2 |
| 9.6 | -1.46 | -1.27 | -1.32 | 1.35 | 1.46 | 1.41 | 0.547 | 1.285 | 125.00 | 45.9 |
| 9.7 | -1.41 | -1.25 | -1.27 | 1.31 | 1.42 | 1.37 | 0.540 | 1.266 | 124.43 | 45.6 |
| 9.8 | -1.36 | -1.23 | -1.23 | 1.26 | 1.38 | 1.34 | 0.532 | 1.248 | 123.96 | 45.6 |
| 9.9 | -1.32 | -1.20 | -1.20 | 1.22 | 1.33 | 1.30 | 0.522 | 1.230 | 123.43 | 45.5 |
| 10.0 | -1.28 | -1.18 | -1.17 | 1.18 | 1.28 | 1.26 | 0.511 | 1.212 | 122.80 | 45.5 |
| 10.1 | -1.23 | -1.15 | -1.14 | 1.13 | 1.23 | 1.21 | 0.500 | 1.192 | 122.04 | 45.6 |
| 10.2 | -1.18 | -1.11 | -1.10 | 1.10 | 1.18 | 1.16 | 0.489 | 1.171 | 121.09 | 45.5 |
| 10.5 | -1.06 | -0.98 | -0.97 | 1.00 | 1.04 | 1.05 | 0.465 | 1.106 | 117.66 | 44.8 |
| 11.0 | -0.86 | -0.79 | -0.80 | 0.85 | 0.91 | 0.92 | 0.444 | 1.008 | 112.34 | 42.8 |
| 11.5 | -0.69 | -0.65 | -0.64 | 0.76 | 0.80 | 0.79 | 0.426 | 0.917 | 106.93 | 40.7 |
| 12.0 | -0.56 | -0.50 | -0.49 | 0.68 | 0.68 | 0.70 | 0.413 | 0.831 | 101.10 | 38.5 |
| 12.5 | -0.43 | -0.36 | -0.38 | 0.57 | 0.62 | 0.63 | 0.407 | 0.747 | 94.59 | 35.9 |
| 13.0 | -0.31 | -0.27 | -0.28 | 0.53 | 0.57 | 0.56 | 0.410 | 0.675 | 88.93 | 33.0 |
| 13.5 | -0.21 | -0.17 | -0.17 | 0.46 | 0.52 | 0.49 | 0.412 | 0.595 | 81.41 | 29.9 |
| 14.0 | -0.12 | -0.09 | -0.08 | 0.41 | 0.46 | 0.45 | 0.422 | 0.524 | 74.42 | 26.6 |
| 14.5 | -0.01 | 0.00 | 0.00 | 0.37 | 0.42 | 0.42 | 0.448 | 0.451 | 66.26 | 22.1 |
| 15.0 | 0.07 | 0.09 | 0.09 | 0.35 | 0.39 | 0.39 | 0.485 | 0.391 | 59.47 | 17.7 |
| 15.5 | 0.16 | 0.15 | 0.15 | 0.35 | 0.39 | 0.38 | 0.527 | 0.353 | 55.48 | 14.2 |
| 16.0 | 0.22 | 0.20 | 0.21 | 0.36 | 0.37 | 0.37 | 0.559 | 0.325 | 52.70 | 11.8 |
| 16.5 | 0.25 | 0.26 | 0.26 | 0.36 | 0.36 | 0.35 | 0.591 | 0.300 | 50.22 | 9.8 |
| 17.0 | 0.28 | 0.28 | 0.30 | 0.36 | 0.37 | 0.37 | 0.613 | 0.298 | 51.43 | 8.9 |
| 17.5 | 0.29 | 0.31 | 0.32 | 0.34 | 0.35 | 0.35 | 0.621 | 0.280 | 49.64 | 8.2 |
| 18.0 | 0.33 | 0.33 | 0.34 | 0.32 | 0.33 | 0.34 | 0.633 | 0.259 | 47.33 | 7.4 |
| 18.5 | 0.35 | 0.36 | 0.37 | 0.31 | 0.31 | 0.33 | 0.649 | 0.242 | 45.34 | 6.6 |
| 19.0 | 0.38 | 0.39 | 0.39 | 0.28 | 0.30 | 0.30 | 0.662 | 0.223 | 42.95 | 5.8 |
| 19.5 | 0.40 | 0.41 | 0.41 | 0.28 | 0.29 | 0.30 | 0.673 | 0.215 | 42.40 | 5.4 |
| 20.0 | 0.42 | 0.43 | 0.42 | 0.26 | 0.27 | 0.28 | 0.680 | 0.199 | 40.37 | 5.0 |
| 20.5 | 0.44 | 0.45 | 0.44 | 0.24 | 0.25 | 0.26 | 0.691 | 0.181 | 37.54 | 4.4 |
| 21.0 | 0.47 | 0.48 | 0.47 | 0.24 | 0.25 | 0.24 | 0.708 | 0.170 | 36.25 | 3.9 |

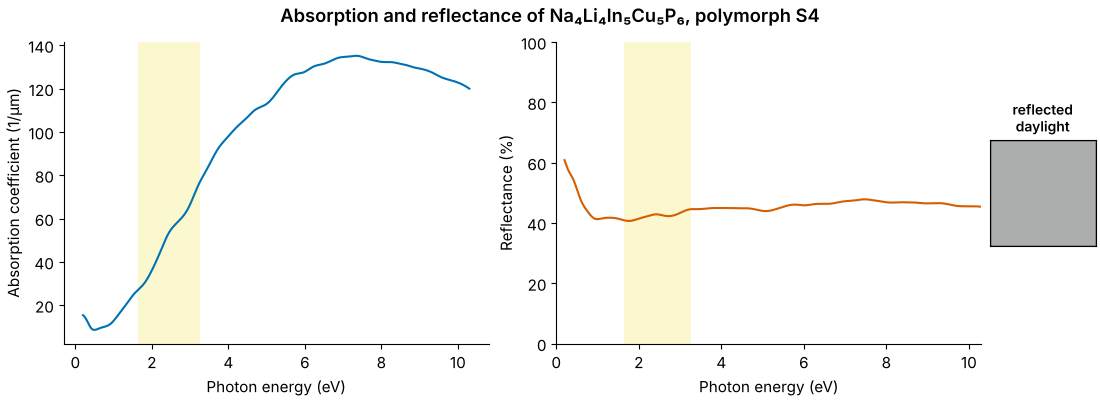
The absorption coefficient of the mean permittivity (left), and the reflectance face on as a mean over polarisations, smoothed by 0.05 eV (middle). Yellow marks the visible range. The square is the colour of reflected daylight.

Reflected daylight has the CIELAB coordinates L* 71, a* -1, b* 0, which is light grey.

These are the most prominent peaks of the mean ε₂ between bands below 10 eV, after smoothing by 0.1 eV.

| Energy (eV) | ε₂ |
| --- | --- |
| 2.36 | 14.65 |

### Energy loss and films

A fast electron loses energy in proportion to −Im(1/ε), which peaks at a plasmon, where ε₁ passes through zero. A peak at which ε₁ stays far from zero comes from transitions between bands, and the main plasmon can lie above the range shown. Local fields, which are left out, move such peaks.

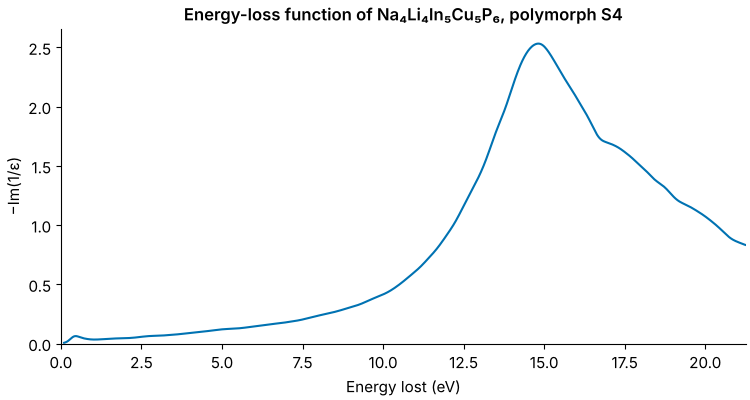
The loss function of the mean permittivity, as fast electrons would see it at small angles, smoothed by 0.1 eV.

| Peak (eV) | −Im(1/ε) | ε₁ there | ε₂ there |
| --- | --- | --- | --- |
| 14.82 | 2.53 | 0.05 | 0.39 |



A free-standing film of thickness d passes the share |(1 − r²) e^(iδ) / (1 − r² e^(2iδ))|² of the light, with r = (√ε − 1)/(√ε + 1) and δ = 2π √ε d/λ. The table gives it in %, for the mean permittivity.

| Wavelength (nm) | 5 nm | 20 nm | 50 nm |
| --- | --- | --- | --- |
| 193 | 48.8 | 7.6 | 0.2 |
| 248 | 43.6 | 7.8 | 0.3 |
| 355 | 40.1 | 8.7 | 0.8 |
| 405 | 42.7 | 10.5 | 1.6 |
| 486 | 46.4 | 12.6 | 2.8 |
| 589 | 51.7 | 15.6 | 5.5 |
| 656 | 56.9 | 18.7 | 7.4 |
| 1064 | 71.8 | 31.1 | 12.8 |
| 1550 | 82.4 | 47.7 | 21.9 |
| 2500 | 87.6 | 61.2 | 34.5 |

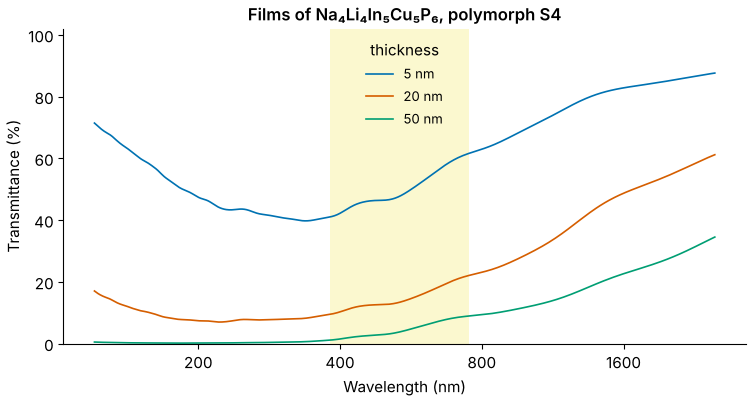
The transmittance of free-standing films of fine grains. Yellow marks the visible range.

### Error bars

Each value was found again on each mesh alone. Its error bar is their standard deviation. The meshes are close to each other, and all have the same count along a₂ and a₃, so that covers only part of the sampling's error, and not the smearing, the functional or the assumed damping. Every mesh has the carriers' plasma energies, whose own error is left out.

|  | Value | 6×2×2 | 7×2×2 | 8×2×2 | ± |
| --- | --- | --- | --- | --- | --- |
| Plasma edge along x, where ε₁ first rises through zero (eV) | 0.78 | 0.67 | 0.83 | 0.79 | 0.08 |
| Plasma edge along y, where ε₁ first rises through zero (eV) | 0.21 | 0.21 | 0.20 | 0.21 | 0.00 |
| Reflectance at 193 nm (%) | 46.3 | 45.2 | 46.6 | 47.2 | 1.0 |
| Reflectance at 450 nm (%) | 42.3 | 42.5 | 42.2 | 42.1 | 0.2 |
| Reflectance at 589 nm (%) | 41.9 | 42.1 | 42.1 | 41.4 | 0.4 |
| Reflectance at 1550 nm (%) | 43.1 | 43.7 | 44.4 | 40.5 | 2.1 |

### Limits

n, k, α, the loss function and the films use the plain mean of ε, which is rough wherever ε₁ has unlike signs along the axes.

Further known sources of error: the limited number of empty bands.
